# The orderings of Si3SnGeO9 on framework F3

The nominal charges in Si3SnGeO9 are Si +4, Sn +2, Ge +4 and O -2. This lists ways in which its elements can be arranged on one framework, each relaxed, atoms and cell together. These energies come from a learned interatomic potential, not from DFT, and are for static structures at zero pressure.

Framework F3 was taken from state S654. In its cell of 56 atoms, Si and Ge share sites, which gives 1820 arrangements. With the shared sites taken as alike it has space group P1, and 2 symmetry operations map the cell on itself. Symmetry leaves 924 distinct ones, and all were relaxed.

The mean cell, in Å and degrees: a 9.674, b 9.884, c 11.271, α 88.8, β 111.4, γ 119.2
Its other atoms, in fractional coordinates:
Sn 0.318 0.093 0.005
Sn 0.691 0.402 0.983
Sn 0.317 0.592 0.004
Sn 0.690 0.902 0.983
O 0.282 0.421 0.709
O 0.755 0.330 0.362
O 0.505 0.864 0.372
O 0.745 0.930 0.707
O 0.835 0.077 0.521
O 0.189 0.433 0.455
O 0.714 0.061 0.265
O 0.283 0.175 0.629
O 0.520 0.616 0.617
O 0.174 0.132 0.291
O 0.248 0.420 0.242
O 0.859 0.234 0.725
O 0.079 0.139 0.754
O 0.934 0.336 0.222
O 0.602 0.224 0.099
O 0.409 0.276 0.888
O 0.688 0.737 0.874
O 0.316 0.751 0.113
O 0.282 0.922 0.710
O 0.761 0.834 0.362
O 0.502 0.364 0.374
O 0.744 0.429 0.707
O 0.835 0.576 0.522
O 0.188 0.932 0.457
O 0.709 0.559 0.265
O 0.282 0.675 0.628
O 0.520 0.116 0.618
O 0.179 0.634 0.292
O 0.254 0.921 0.244
O 0.859 0.733 0.726
O 0.077 0.637 0.754
O 0.934 0.830 0.220
O 0.601 0.724 0.099
O 0.409 0.775 0.889
O 0.689 0.238 0.873
O 0.318 0.253 0.114
The shared sites:
1 0.313 0.789 0.251
2 0.704 0.752 0.735
3 0.265 0.254 0.744
4 0.750 0.237 0.239
5 0.877 0.092 0.675
6 0.140 0.457 0.305
7 0.702 0.959 0.381
8 0.320 0.535 0.602
9 0.310 0.289 0.251
10 0.704 0.252 0.735
11 0.265 0.754 0.744
12 0.750 0.736 0.238
13 0.876 0.592 0.676
14 0.140 0.955 0.305
15 0.699 0.457 0.382
16 0.320 0.036 0.603

Each line gives the elements on the shared sites in that order, the space group before relaxing if it isn't P1, the number of arrangements that symmetry makes the same as this one, the relaxed volume in Å³/atom, and the energy in meV per atom above the lowest state of Si3SnGeO9 that the search found. These are the 100 lowest of the 924, in no order.

Ge Si Si Si Si Ge Si Si Ge Si Si Si Si Ge Si Si, ×1, 15.31, +4.2
Ge Ge Si Si Si Si Si Ge Si Ge Si Si Si Si Si Si, ×2, 15.26, +4.9
Si Ge Si Si Si Si Si Ge Ge Si Ge Si Si Si Si Si, ×2, 15.30, +4.5
Ge Si Si Ge Si Si Si Ge Si Si Ge Si Si Si Si Si, ×2, 15.34, +5.0
Ge Ge Si Si Si Si Si Si Ge Si Si Si Si Si Si Ge, ×2, 15.26, +4.8
Si Si Si Si Si Si Si Ge Si Si Ge Si Si Si Ge Ge, ×2, 15.36, +5.0
Ge Si Si Si Si Ge Si Ge Si Si Ge Si Si Si Si Si, ×2, 15.35, +4.6
Si Si Ge Ge Si Si Si Si Si Si Ge Ge Si Si Si Si, ×1, 15.38, +4.2
Ge Ge Ge Si Si Si Si Si Si Si Si Ge Si Si Si Si, ×2, 15.29, +5.0
Ge Si Si Si Si Ge Si Ge Ge Si Si Si Si Si Si Si, ×2, 15.30, +4.6
Ge Si Si Si Si Ge Si Si Ge Si Si Si Si Si Ge Si, ×2, 15.42, +4.9
Si Si Ge Si Ge Si Si Si Si Si Ge Si Si Si Si Ge, ×2, 15.39, +4.7
Si Ge Si Ge Si Si Si Ge Si Si Ge Si Si Si Si Si, ×2, 15.35, +4.8
Ge Si Si Si Si Si Si Ge Ge Si Ge Si Si Si Si Si, ×2, 15.32, +4.1
Ge Si Si Ge Si Si Si Si Ge Si Si Ge Si Si Si Si, ×1, 15.28, +4.9
Si Si Ge Si Si Si Si Si Ge Si Ge Si Si Si Ge Si, ×2, 15.35, +4.9
Si Si Si Ge Si Si Si Ge Si Si Si Ge Si Si Si Ge, ×1, 15.34, +4.6
Si Si Ge Si Si Ge Si Ge Si Si Ge Si Si Si Si Si, ×2, 15.39, +4.7
Ge Si Ge Si Si Ge Si Si Si Si Si Si Si Si Si Ge, ×2, 15.37, +4.9
Ge Ge Si Si Si Si Si Si Si Ge Si Ge Si Si Si Si, ×2, 15.26, +5.0
Si Si Ge Si Si Si Si Ge Ge Si Ge Si Si Si Si Si, ×2, 15.36, +3.9
Si Si Ge Ge Si Si Si Si Si Si Ge Si Si Si Ge Si, ×2, 15.40, +5.0
Si Ge Ge Si Si Si Si Si Si Si Ge Si Si Si Si Ge, ×2, 15.38, +4.2
Ge Si Ge Ge Si Si Si Si Si Si Si Si Si Si Si Ge, ×2, 15.45, +4.8
Ge Si Si Si Si Ge Si Si Ge Si Si Ge Si Si Si Si, ×2, 15.32, +4.9
Si Ge Ge Si Si Si Si Si Ge Si Si Si Si Si Si Ge, ×2, 15.31, +4.8
Si Si Ge Ge Si Si Si Ge Si Si Ge Si Si Si Si Si, ×2, 15.39, +4.1
Ge Ge Ge Si Si Si Si Ge Si Si Si Si Si Si Si Si, ×2, 15.32, +5.0
Ge Si Ge Si Si Si Si Si Si Si Ge Si Si Si Ge Si, ×2, 15.35, +5.0
Ge Ge Si Si Si Si Si Si Ge Si Si Ge Si Si Si Si, ×2, 15.27, +5.0
Ge Si Ge Si Si Si Si Si Ge Si Si Si Si Si Ge Si, ×2, 15.43, +4.6
Si Si Ge Si Si Si Si Ge Si Si Si Si Si Si Ge Ge, ×2, 15.36, +4.9
Ge Si Ge Si Si Si Si Ge Ge Si Si Si Si Si Si Si, ×2, 15.34, +4.7
Ge Si Ge Si Si Si Si Ge Si Si Ge Si Si Si Si Si, ×2, 15.37, +3.9
Si Ge Ge Si Si Si Si Ge Si Si Ge Si Si Si Si Si, ×2, 15.38, +3.9
Si Ge Ge Si Si Si Si Ge Ge Si Si Si Si Si Si Si, ×2, 15.31, +5.0
Si Ge Si Ge Si Si Si Si Si Ge Si Ge Si Si Si Si, ×1, 15.29, +4.9
Ge Ge Ge Si Si Si Si Si Si Si Si Si Si Si Si Ge, ×2, 15.31, +4.7
Ge Si Ge Si Si Si Si Si Ge Si Si Ge Si Si Si Si, ×2, 15.33, +4.8
Si Ge Si Si Si Si Si Ge Si Ge Ge Si Si Si Si Si, ×2, 15.33, +4.6
Si Si Ge Si Si Si Si Ge Si Si Si Ge Si Si Si Ge, ×2, 15.38, +4.4
Ge Ge Si Si Si Ge Si Ge Si Si Si Si Si Si Si Si, ×2, 15.28, +5.0
Si Ge Ge Ge Si Si Si Si Si Si Si Ge Si Si Si Si, ×2, 15.32, +5.0
Si Ge Si Si Si Si Si Ge Ge Ge Si Si Si Si Si Si, ×2, 15.26, +4.8
Ge Si Ge Si Si Si Si Si Si Si Ge Ge Si Si Si Si, ×2, 15.34, +4.5
Ge Ge Si Si Si Si Si Ge Si Si Ge Si Si Si Si Si, ×2, 15.29, +4.5
Ge Ge Si Si Si Si Si Ge Ge Si Si Si Si Si Si Si, ×2, 15.25, +4.5
Si Si Si Ge Si Si Si Ge Ge Si Ge Si Si Si Si Si, ×2, 15.31, +4.7
Si Ge Ge Si Si Si Si Si Si Si Ge Ge Si Si Si Si, ×2, 15.35, +4.9
Si Si Si Si Si Ge Si Ge Ge Si Ge Si Si Si Si Si, ×2, 15.32, +4.8
Ge Ge Si Si Si Ge Si Si Si Si Si Si Si Ge Si Si, ×2, 15.28, +5.0
Ge Ge Si Si Si Si Si Si Ge Si Si Si Si Ge Si Si, ×2, 15.27, +4.5
Si Ge Ge Si Si Si Si Si Ge Si Ge Si Si Si Si Si, ×2, 15.33, +4.3
Si Si Ge Ge Si Si Si Ge Si Si Si Si Si Si Si Ge, ×2, 15.38, +4.7
Ge Si Ge Ge Si Si Si Si Si Si Ge Si Si Si Si Si, ×2, 15.45, +4.4
Ge Ge Ge Si Si Si Si Si Si Ge Si Si Si Si Si Si, ×2, 15.29, +4.8
Si Ge Ge Ge Si Si Si Si Si Si Ge Si Si Si Si Si, ×2, 15.36, +4.8
Si Si Ge Si Si Si Si Ge Si Si Ge Si Si Si Si Ge, ×1, 15.43, +3.1
Ge Si Ge Si Si Si Si Si Ge Si Ge Si Si Si Si Si, ×1, 15.33, +3.7
Si Si Ge Si Si Si Si Si Si Si Ge Si Si Si Ge Ge, ×2, 15.38, +4.8
Ge Si Ge Si Si Ge Si Si Si Si Ge Si Si Si Si Si, ×2, 15.38, +4.5
Ge Si Ge Si Si Ge Si Si Ge Si Si Si Si Si Si Si, ×2, 15.35, +4.7
Si Si Si Ge Si Si Si Ge Si Si Ge Ge Si Si Si Si, ×2, 15.37, +4.6
Ge Si Si Si Si Si Si Ge Ge Si Si Si Si Si Si Ge, ×1, 15.28, +4.4
Ge Ge Si Ge Si Si Si Si Ge Si Si Si Si Si Si Si, ×2, 15.28, +5.0
Ge Si Si Si Si Si Si Ge Si Si Ge Si Si Si Si Ge, ×2, 15.34, +4.2
Si Si Si Si Si Si Si Ge Ge Si Ge Si Si Si Ge Si, ×2, 15.39, +4.9
Ge Si Si Si Si Ge Si Ge Si Si Si Si Si Si Si Ge, ×2, 15.30, +4.9
Si Ge Si Si Si Ge Si Si Ge Ge Si Si Si Si Si Si, ×2, 15.25, +5.0
Si Ge Si Si Si Si Si Ge Si Si Ge Si Si Si Si Ge, ×2, 15.36, +4.4
Ge Ge Si Si Si Si Si Si Ge Si Ge Si Si Si Si Si, ×2, 15.28, +4.6
Si Ge Si Si Si Si Si Ge Ge Si Si Si Si Si Si Ge, ×2, 15.27, +4.8
Ge Ge Si Si Si Ge Si Si Ge Si Si Si Si Si Si Si, ×2, 15.27, +4.2
Si Si Si Ge Si Si Si Ge Si Si Ge Si Si Si Ge Si, ×2, 15.37, +4.9
Si Si Ge Ge Si Si Si Ge Si Si Si Ge Si Si Si Si, ×2, 15.38, +5.0
Si Si Si Si Si Ge Si Ge Si Si Ge Si Si Si Si Ge, ×2, 15.37, +4.8
Ge Si Si Si Si Ge Si Si Ge Si Ge Si Si Si Si Si, ×2, 15.34, +4.4
Si Ge Ge Si Si Si Si Si Si Si Si Ge Si Si Si Ge, ×2, 15.32, +5.0
Ge Ge Si Si Si Ge Si Si Si Ge Si Si Si Si Si Si, ×2, 15.27, +4.8
Ge Ge Si Si Si Si Si Ge Si Si Si Si Si Si Si Ge, ×2, 15.27, +4.7
Si Ge Ge Si Ge Si Si Si Si Si Ge Si Si Si Si Si, ×2, 15.36, +4.8
Ge Si Si Si Si Si Si Ge Ge Si Si Si Si Ge Si Si, ×2, 15.31, +4.6
Si Si Ge Si Si Si Si Si Ge Si Si Ge Si Si Ge Si, ×2, 15.50, +4.9
Ge Si Si Si Si Si Si Si Ge Si Si Si Si Ge Ge Si, ×2, 15.42, +5.0
Ge Ge Si Si Si Si Si Si Si Ge Ge Si Si Si Si Si, ×2, 15.29, +4.8
Ge Si Si Ge Si Ge Si Si Si Si Ge Si Si Si Si Si, ×2, 15.46, +4.9
Ge Si Si Ge Si Ge Si Si Ge Si Si Si Si Si Si Si, ×2, 15.41, +4.5
Si Ge Si Si Si Si Si Ge Si Ge Si Si Si Si Si Ge, ×1, 15.31, +4.5
Si Si Ge Si Si Si Si Ge Si Si Ge Ge Si Si Si Si, ×2, 15.40, +4.4
Ge Ge Si Si Si Si Si Si Ge Ge Si Si Si Si Si Si, ×1, 15.25, +4.1
Ge Ge Si Si Ge Si Si Si Ge Si Si Si Si Si Si Si, ×2, 15.27, +5.0
Si Si Ge Si Si Si Si Ge Si Si Ge Si Si Ge Si Si, ×2, 15.39, +4.8
Ge Ge Ge Si Si Si Si Si Si Si Ge Si Si Si Si Si, ×2, 15.32, +4.2
Ge Ge Ge Si Si Si Si Si Ge Si Si Si Si Si Si Si, ×2, 15.28, +4.4
Si Ge Ge Si Si Si Si Ge Si Si Si Si Si Si Si Ge, ×2, 15.36, +4.3
Ge Si Si Si Si Si Si Ge Ge Si Si Ge Si Si Si Si, ×2, 15.39, +4.9
Si Ge Ge Si Si Si Si Si Si Ge Ge Si Si Si Si Si, ×1, 15.34, +4.3
Ge Si Ge Si Si Si Si Ge Si Si Si Si Si Si Si Ge, ×2, 15.35, +4.3
Si Si Ge Si Si Ge Si Si Ge Si Ge Si Si Si Si Si, ×2, 15.34, +4.7
Si Si Ge Si Si Si Si Ge Si Si Ge Si Si Si Ge Si, ×2, 15.39, +4.4

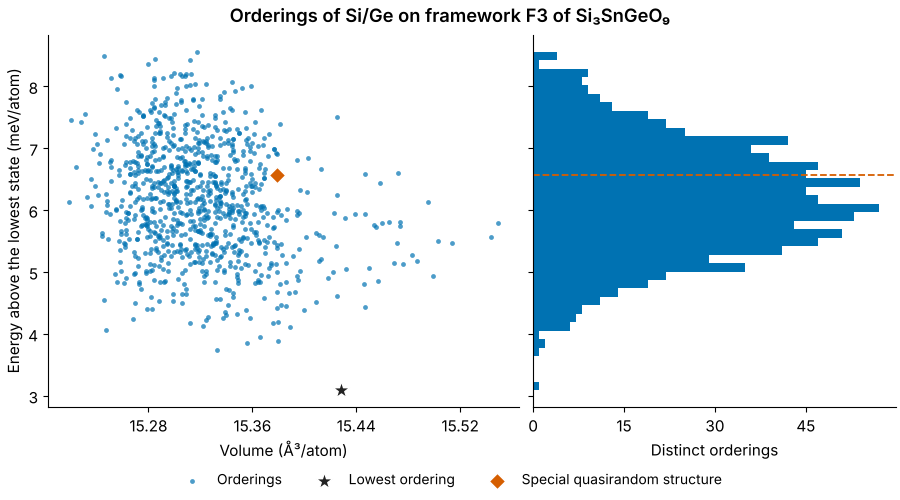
The 924 distinct orderings of Si/Ge in the 56-atom cell of framework F3 lie from +3.1 to +8.6 meV/atom once relaxed. The special quasirandom structure lies at +6.6. The mean over all arrangements is +6.2.
